# Band edges against the vacuum: Zn3Ag2As2O9, polymorph S1

The nominal charges in Zn3Ag2As2O9 are Zn +2, Ag +1, As +5 and O -2.

## Set-up

The slabs are cut from polymorph S1, as DFT relaxed it. The slabs are those of the surface energies, with the same indices.

A crystal's levels have no zero of their own, so a slab ties them to the vacuum. A thin slab's own levels are moved by its faces and by confinement, so the crystal's edges are carried into it instead, by the potential at the cores of the atoms in its middle. The ionisation energy runs from the valence top to the vacuum, and the electron affinity from the conduction bottom. Both depend on the face, through its dipole.

## The crystal

In r²SCAN+rVV10 on a 4×4×4 mesh, VASP printed the potential at each atom's core, and the levels at the k-points of the two edges:

```
 average (electrostatic) potential at core
       1-119.3498       2-120.2383       3-120.4295       4-120.6753       5-120.3571
       6-120.7088       7-120.5343       8-120.5109       9-121.0128      10 -68.7565
      11 -68.5561      12 -68.6876      13 -39.4649      14 -39.6245      15 -93.9087
      16 -93.7540

 k-point     8 :       0.0000    0.5000    0.0000
  band No.  band energies     occupation 
     77       2.5024      2.00000
     78       2.7141      2.00000
     79       3.0538      2.00000
     80       6.3665      0.00000
     81       6.8955      0.00000
     82       8.2341      0.00000

 k-point     1 :       0.0000    0.0000    0.0000
  band No.  band energies     occupation 
     77       2.4588      2.00000
     78       2.7382      2.00000
     79       2.9535      2.00000
     80       4.3161      0.00000
     81       7.8508      0.00000
     82       8.3554      0.00000
```

The highest filled level is 3.054 eV and the lowest empty one 4.316, on the crystal's own zero. The band structure of this state, which has more k-points and is given with its DFT results, found its top 0.000 eV above the mesh's, so at 3.054 eV, and a gap of 1.262.

## The (1 −1 0) face

The slab has 64 atoms in 4 repeats of the crystal, and as cut is 16.3 Å thick. No thicker one was run in DFT.

This is VASP's electrostatic energy of an electron, averaged over planes, on the slab's own zero. Each pair is a height above the slab's middle in Å and the energy in eV.

```
−14.86 4.108; −14.36 4.107; −13.86 4.107; −13.36 4.106; −12.86 4.105; −12.36 4.104; −11.86 4.104; −11.36 4.103; −10.86 4.102; −10.36 4.097; −9.86 4.074; −9.36 3.944; −8.86 3.188; −8.36 −0.362; −7.86 −4.771; −7.36 −9.572; −6.86 −6.745; −6.36 −2.567; −5.86 −3.533; −5.36 −7.451; −4.86 −4.831; −4.36 −1.806; −3.86 −3.506; −3.36 −7.245; −2.86 −6.914; −2.36 −4.894; −1.86 −1.509; −1.36 −5.321; −0.86 −5.415; −0.36 −2.865; 0.14 −1.456; 0.64 −4.210; 1.14 −6.973; 1.64 −5.139; 2.14 −2.380; 2.64 −1.426; 3.14 −5.492; 3.64 −3.380; 4.14 −0.733; 4.64 −1.524; 5.14 −5.112; 5.64 −6.909; 6.14 −3.638; 6.64 −0.573; 7.14 −3.658; 7.64 −6.663; 8.14 −0.437; 8.64 4.538; 9.14 5.938; 9.64 6.166; 10.14 6.210; 10.64 6.221; 11.14 6.226; 11.64 6.229; 12.14 6.232; 12.64 6.234; 13.14 6.236; 13.64 6.237; 14.14 6.238; 14.64 6.239
```

The vacuum level, read 1.5 Å from the cell's edge, is 4.107 eV below the slab and 6.238 above it. It changes by 0.002 eV over the next 0.7 Å inward.

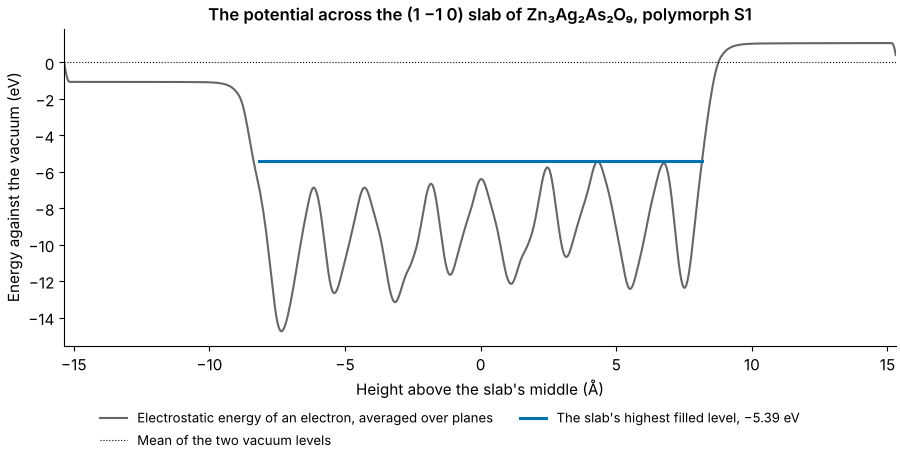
The potential across the (1 −1 0) slab in r²SCAN+rVV10, with the slab's own highest filled level. The step at the cell's edge is the dipole correction.

VASP printed the potential at each atom's core, and the levels at the k-points of the slab's highest filled one and its lowest empty one:

```
 average (electrostatic) potential at core
       1-125.0525       2-125.1372       3-125.6593       4-125.2757       5-124.6430
       6-125.1344       7-124.9962       8-126.0574       9-125.6543      10-125.1940
      11-125.3403      12-125.1337      13-124.9562      14-123.9689      15-124.6375
      16-124.7863      17-125.3087      18-124.9383      19-124.3924      20-124.5414
      21-124.2569      22-124.1165      23-123.0475      24-123.7891      25-123.8546
      26-124.5253      27-124.0732      28-123.8763      29-124.0861      30-123.7427
      31-123.7502      32-122.7862      33-123.3142      34-123.3440      35-123.2076
      36-123.4103      37 -74.3273      38 -74.0709      39 -73.5682      40 -73.4585
      41 -73.2901      42 -72.8830      43 -72.6747      44 -72.4453      45 -72.0495
      46 -72.2093      47 -71.9338      48 -72.2306      49 -44.1577      50 -44.6324
      51 -44.0485      52 -44.0038      53 -43.1943      54 -43.1627      55 -42.7072
      56 -42.4830      57 -98.6837      58 -98.8956      59 -98.4623      60 -98.0515
      61 -97.6573      62 -97.3715      63 -97.1130      64 -97.4598

 k-point    10 :       0.5000    0.5000    0.0000
  band No.  band energies     occupation 
    314      -0.6621      2.00000
    315      -0.6437      2.00000
    316      -0.2181      1.99095
    317       1.4648      0.00000
    318       1.8286      0.00000
    319       2.1858      0.00000

 k-point     1 :       0.0000    0.0000    0.0000
  band No.  band energies     occupation 
    314      -0.7062      2.00000
    315      -0.6617      2.00000
    316      -0.2632      2.00000
    317      -0.1082      0.01027
    318       0.9617      0.00000
    319       1.6792      0.00000
```

The potential at each atom's core, in eV, is compared with that at the same site of the crystal. The atoms marked as inner give the shift between the two zeros, and the others show how far the face's influence reaches.

| Atom | Height (Å) | In the slab | In the crystal | Shift | Inner |
| --- | --- | --- | --- | --- | --- |
| O 1 | −8.30 | −125.052 | −120.511 | −4.542 |  |
| Zn 37 | −7.77 | −74.327 | −68.757 | −5.571 |  |
| O 2 | −7.57 | −125.137 | −120.675 | −4.462 |  |
| Ag 57 | −7.44 | −98.684 | −93.754 | −4.930 |  |
| O 3 | −7.37 | −125.659 | −120.534 | −5.125 |  |
| As 49 | −7.16 | −44.158 | −39.465 | −4.693 |  |
| O 4 | −7.12 | −125.276 | −120.430 | −4.846 |  |
| Zn 38 | −6.84 | −74.071 | −68.688 | −5.383 |  |
| O 5 | −6.75 | −124.643 | −119.350 | −5.293 |  |
| As 50 | −5.70 | −44.632 | −39.624 | −5.008 |  |
| O 7 | −5.63 | −124.996 | −120.357 | −4.639 |  |
| O 6 | −5.51 | −125.134 | −120.238 | −4.896 |  |
| O 8 | −5.35 | −126.057 | −121.013 | −5.045 |  |
| Zn 39 | −5.25 | −73.568 | −68.556 | −5.012 |  |
| Ag 58 | −4.84 | −98.896 | −93.909 | −4.987 |  |
| O 9 | −4.75 | −125.654 | −120.709 | −4.946 |  |
| O 10 | −3.89 | −125.194 | −120.511 | −4.683 |  |
| Zn 40 | −3.71 | −73.459 | −68.757 | −4.702 |  |
| Ag 59 | −3.32 | −98.462 | −93.754 | −4.708 |  |
| O 11 | −3.29 | −125.340 | −120.675 | −4.665 |  |
| O 12 | −3.07 | −125.134 | −120.534 | −4.599 | yes |
| As 51 | −2.73 | −44.048 | −39.465 | −4.584 | yes |
| Zn 41 | −2.67 | −73.290 | −68.688 | −4.602 | yes |
| O 13 | −2.62 | −124.956 | −120.430 | −4.527 | yes |
| O 14 | −2.40 | −123.969 | −119.350 | −4.619 | yes |
| As 52 | −1.45 | −44.004 | −39.624 | −4.379 | yes |
| O 15 | −1.40 | −124.638 | −120.238 | −4.399 | yes |
| O 16 | −1.21 | −124.786 | −120.357 | −4.429 | yes |
| O 17 | −1.07 | −125.309 | −121.013 | −4.296 | yes |
| Zn 42 | −0.99 | −72.883 | −68.556 | −4.327 | yes |
| Ag 60 | −0.51 | −98.052 | −93.909 | −4.143 | yes |
| O 18 | −0.43 | −124.938 | −120.709 | −4.230 | yes |
| O 19 | 0.43 | −124.392 | −120.511 | −3.881 | yes |
| Zn 43 | 0.53 | −72.675 | −68.757 | −3.918 | yes |
| Ag 61 | 0.94 | −97.657 | −93.754 | −3.903 | yes |
| O 20 | 1.00 | −124.541 | −120.675 | −3.866 | yes |
| O 21 | 1.22 | −124.257 | −120.534 | −3.723 | yes |
| As 53 | 1.56 | −43.194 | −39.465 | −3.729 | yes |
| Zn 44 | 1.62 | −72.445 | −68.688 | −3.758 | yes |
| O 22 | 1.67 | −124.117 | −120.430 | −3.687 | yes |
| O 23 | 1.90 | −123.047 | −119.350 | −3.698 | yes |
| As 54 | 2.84 | −43.163 | −39.624 | −3.538 | yes |
| O 24 | 2.89 | −123.789 | −120.238 | −3.551 | yes |
| O 25 | 3.08 | −123.855 | −120.357 | −3.498 | yes |
| O 26 | 3.21 | −124.525 | −121.013 | −3.513 |  |
| Zn 45 | 3.31 | −72.049 | −68.556 | −3.493 |  |
| Ag 62 | 3.82 | −97.371 | −93.909 | −3.463 |  |
| O 27 | 3.84 | −124.073 | −120.709 | −3.364 |  |
| O 28 | 4.72 | −123.876 | −120.511 | −3.365 |  |
| Zn 46 | 4.91 | −72.209 | −68.757 | −3.453 |  |
| O 29 | 5.28 | −124.086 | −120.675 | −3.411 |  |
| Ag 63 | 5.32 | −97.113 | −93.754 | −3.359 |  |
| O 30 | 5.61 | −123.743 | −120.534 | −3.208 |  |
| O 31 | 5.78 | −123.750 | −120.430 | −3.321 |  |
| As 55 | 5.83 | −42.707 | −39.465 | −3.242 |  |
| Zn 47 | 5.98 | −71.934 | −68.688 | −3.246 |  |
| O 32 | 6.21 | −122.786 | −119.350 | −3.436 |  |
| As 56 | 7.30 | −42.483 | −39.624 | −2.858 |  |
| O 34 | 7.38 | −123.344 | −120.357 | −2.987 |  |
| O 35 | 7.49 | −123.208 | −121.013 | −2.195 |  |
| Zn 48 | 7.51 | −72.231 | −68.556 | −3.674 |  |
| O 33 | 7.60 | −123.314 | −120.238 | −3.076 |  |
| Ag 64 | 7.62 | −97.460 | −93.909 | −3.551 |  |
| O 36 | 8.20 | −123.410 | −120.709 | −2.702 |  |

The 24 inner atoms' mean shift is −4.079 eV, with a scatter of 0.057 about a slope that, if it went on, would drop 1.62 eV from the middle to a side.

No band edges are taken from this face, since its two sides differ, and its middle holds a field of about 0.2 V/Å, in a slab 16 Å thick. Its own highest filled level lies 4.33 and 6.46 eV under the vacuum below and above.

## The (011) face

The slab has 64 atoms in 4 repeats of the crystal, and as cut is 13.7 Å thick. No thicker one was run in DFT.

This is VASP's electrostatic energy of an electron, averaged over planes, on the slab's own zero. Each pair is a height above the slab's middle in Å and the energy in eV.

```
−13.54 5.594; −13.04 5.594; −12.54 5.593; −12.04 5.593; −11.54 5.592; −11.04 5.591; −10.54 5.590; −10.04 5.589; −9.54 5.586; −9.04 5.577; −8.54 5.536; −8.04 5.328; −7.54 4.149; −7.04 0.357; −6.54 −1.138; −6.04 −3.249; −5.54 −4.009; −5.04 −4.153; −4.54 −5.458; −4.04 −5.294; −3.54 −2.513; −3.04 −4.125; −2.54 −2.892; −2.04 −4.038; −1.54 −4.441; −1.04 −6.062; −0.54 −6.538; −0.04 −3.184; 0.46 −4.632; 0.96 −3.007; 1.46 −5.052; 1.96 −4.775; 2.46 −6.242; 2.96 −7.745; 3.46 −4.462; 3.96 −5.130; 4.46 −3.294; 4.96 −5.999; 5.46 −7.814; 5.96 −8.039; 6.46 −5.113; 6.96 −1.039; 7.46 3.192; 7.96 3.973; 8.46 4.106; 8.96 4.129; 9.46 4.133; 9.96 4.133; 10.46 4.132; 10.96 4.132; 11.46 4.132; 11.96 4.131; 12.46 4.131; 12.96 4.132; 13.46 4.132
```

The vacuum level, read 1.5 Å from the cell's edge, is 5.593 eV below the slab and 4.131 above it. It changes by 0.001 eV over the next 0.7 Å inward.

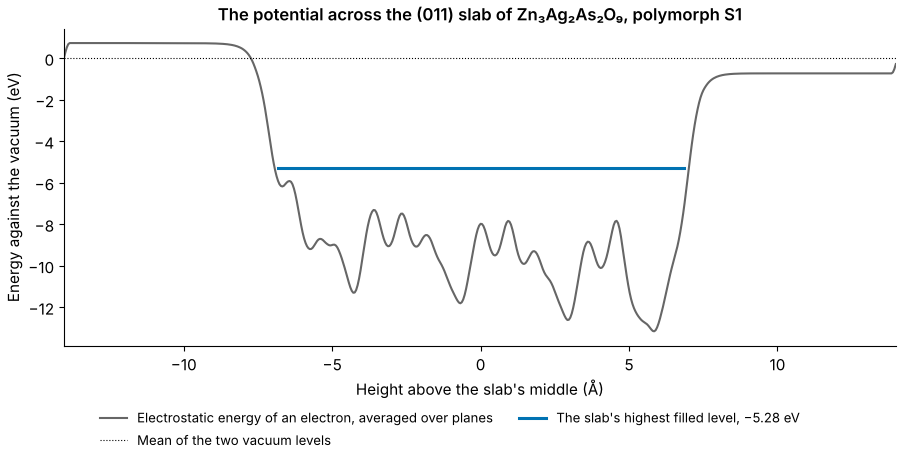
The potential across the (011) slab in r²SCAN+rVV10, with the slab's own highest filled level. The step at the cell's edge is the dipole correction.

VASP printed the potential at each atom's core, and the levels at the k-points of the slab's highest filled one and its lowest empty one:

```
 average (electrostatic) potential at core
       1-123.4598       2-123.5630       3-124.3939       4-123.4336       5-124.6966
       6-123.6930       7-124.1745       8-124.7050       9-124.1626      10-124.4881
      11-124.5782      12-125.0843      13-124.6759      14-124.8542      15-123.7853
      16-125.0014      17-125.5932      18-124.8818      19-125.2532      20-125.1587
      21-125.6422      22-125.5600      23-125.7500      24-124.4525      25-125.7075
      26-126.0617      27-125.6194      28-125.4151      29-125.5388      30-125.9252
      31-125.7182      32-125.7691      33-125.2068      34-125.9074      35-125.8134
      36-124.7725      37 -73.3666      38 -72.7195      39 -72.7486      40 -72.8455
      41 -73.0860      42 -73.3842      43 -73.5223      44 -73.6094      45 -73.9668
      46 -73.9910      47 -74.7190      48 -74.5768      49 -42.8350      50 -43.1783
      51 -43.7160      52 -44.0501      53 -44.5188      54 -44.6505      55 -44.3431
      56 -44.7662      57 -97.7002      58 -97.6861      59 -98.1275      60 -98.4181
      61 -98.5498      62 -99.2872      63 -99.0714      64 -99.1233

 k-point     4 :       0.0000    0.3333    0.0000
  band No.  band energies     occupation 
    314      -1.2222      2.00000
    315      -1.1009      2.00000
    316      -0.4163      1.69331
    317      -0.0038      0.00000
    318       0.7727      0.00000
    319       1.0426      0.00000

 k-point     1 :       0.0000    0.0000    0.0000
  band No.  band energies     occupation 
    314      -1.1939      2.00000
    315      -1.1019      2.00000
    316      -0.4245      1.84159
    317      -0.3886      0.77733
    318       0.6310      0.00000
    319       1.3610      0.00000
```

The potential at each atom's core, in eV, is compared with that at the same site of the crystal. The atoms marked as inner give the shift between the two zeros, and the others show how far the face's influence reaches.

| Atom | Height (Å) | In the slab | In the crystal | Shift | Inner |
| --- | --- | --- | --- | --- | --- |
| Ag 57 | −6.91 | −97.700 | −93.754 | −3.946 |  |
| O 1 | −6.86 | −123.460 | −120.357 | −3.103 |  |
| O 2 | −6.69 | −123.563 | −120.238 | −3.325 |  |
| O 3 | −5.94 | −124.394 | −120.709 | −3.685 |  |
| Zn 37 | −5.90 | −73.367 | −68.688 | −4.679 |  |
| O 4 | −5.72 | −123.434 | −120.511 | −2.923 |  |
| As 49 | −5.58 | −42.835 | −39.465 | −3.370 |  |
| As 50 | −5.41 | −43.178 | −39.624 | −3.554 |  |
| O 5 | −5.34 | −124.697 | −120.675 | −4.021 |  |
| O 6 | −4.96 | −123.693 | −119.350 | −4.343 |  |
| Zn 38 | −4.53 | −72.719 | −68.556 | −4.163 |  |
| O 8 | −4.37 | −124.705 | −121.013 | −3.692 |  |
| O 7 | −4.35 | −124.174 | −120.534 | −3.640 |  |
| Ag 58 | −4.23 | −97.686 | −93.909 | −3.777 |  |
| O 9 | −4.03 | −124.163 | −120.430 | −3.733 |  |
| Zn 39 | −3.95 | −72.749 | −68.757 | −3.992 |  |
| Ag 59 | −3.18 | −98.127 | −93.754 | −4.373 |  |
| O 10 | −3.12 | −124.488 | −120.357 | −4.131 |  |
| O 11 | −3.03 | −124.578 | −120.238 | −4.340 |  |
| Zn 40 | −2.89 | −72.846 | −68.688 | −4.158 |  |
| O 12 | −2.23 | −125.084 | −120.709 | −4.376 | yes |
| O 13 | −2.14 | −124.676 | −120.511 | −4.165 | yes |
| As 51 | −1.84 | −43.716 | −39.465 | −4.251 | yes |
| As 52 | −1.74 | −44.050 | −39.624 | −4.426 | yes |
| O 14 | −1.69 | −124.854 | −120.675 | −4.179 | yes |
| O 15 | −1.40 | −123.785 | −119.350 | −4.436 | yes |
| Zn 41 | −0.93 | −73.086 | −68.556 | −4.530 | yes |
| O 16 | −0.86 | −125.001 | −120.534 | −4.467 | yes |
| O 17 | −0.70 | −125.593 | −121.013 | −4.580 | yes |
| Ag 60 | −0.64 | −98.418 | −93.909 | −4.509 | yes |
| Zn 42 | −0.39 | −73.384 | −68.757 | −4.628 | yes |
| O 18 | −0.39 | −124.882 | −120.430 | −4.452 | yes |
| Ag 61 | 0.39 | −98.550 | −93.754 | −4.796 | yes |
| O 19 | 0.48 | −125.253 | −120.357 | −4.896 | yes |
| O 20 | 0.53 | −125.159 | −120.238 | −4.920 | yes |
| Zn 43 | 0.81 | −73.522 | −68.688 | −4.835 | yes |
| O 21 | 1.38 | −125.642 | −120.709 | −4.933 | yes |
| O 22 | 1.47 | −125.560 | −120.511 | −5.049 | yes |
| As 53 | 1.77 | −44.519 | −39.465 | −5.054 | yes |
| As 54 | 1.87 | −44.651 | −39.624 | −5.026 | yes |
| O 23 | 1.92 | −125.750 | −120.675 | −5.075 | yes |
| O 24 | 2.21 | −124.453 | −119.350 | −5.103 | yes |
| Zn 44 | 2.68 | −73.609 | −68.556 | −5.053 | yes |
| O 25 | 2.82 | −125.707 | −120.534 | −5.173 |  |
| O 26 | 2.90 | −126.062 | −121.013 | −5.049 |  |
| Ag 62 | 2.93 | −99.287 | −93.909 | −5.379 |  |
| Zn 45 | 3.23 | −73.967 | −68.757 | −5.210 |  |
| O 27 | 3.24 | −125.619 | −120.430 | −5.190 |  |
| Ag 63 | 3.94 | −99.071 | −93.754 | −5.317 |  |
| O 28 | 4.09 | −125.415 | −120.357 | −5.058 |  |
| O 29 | 4.10 | −125.539 | −120.238 | −5.300 |  |
| Zn 46 | 4.40 | −73.991 | −68.688 | −5.303 |  |
| O 30 | 5.10 | −125.925 | −120.709 | −5.216 |  |
| O 31 | 5.18 | −125.718 | −120.511 | −5.207 |  |
| As 55 | 5.46 | −44.343 | −39.465 | −4.878 |  |
| As 56 | 5.47 | −44.766 | −39.624 | −5.142 |  |
| Zn 47 | 5.55 | −74.719 | −68.556 | −6.163 |  |
| O 32 | 5.55 | −125.769 | −120.675 | −5.094 |  |
| O 33 | 5.75 | −125.207 | −119.350 | −5.857 |  |
| O 35 | 6.15 | −125.813 | −121.013 | −4.801 |  |
| Zn 48 | 6.17 | −74.577 | −68.757 | −5.820 |  |
| Ag 64 | 6.50 | −99.123 | −93.909 | −5.215 |  |
| O 34 | 6.59 | −125.907 | −120.534 | −5.373 |  |
| O 36 | 6.86 | −124.772 | −120.430 | −4.343 |  |

The 23 inner atoms' mean shift is −4.684 eV, with a scatter of 0.085 about a slope that, if it went on, would drop 1.34 eV from the middle to a side.

No band edges are taken from this face, since its two sides differ, and its middle holds a field of about 0.2 V/Å, in a slab 14 Å thick. Its own highest filled level lies 6.01 and 4.55 eV under the vacuum below and above.

## The (1 0 −1) face

The slab has 48 atoms in 3 repeats of the crystal, and as cut is 14.4 Å thick. No thicker one was run in DFT.

This is VASP's electrostatic energy of an electron, averaged over planes, on the slab's own zero. Each pair is a height above the slab's middle in Å and the energy in eV.

```
−13.88 3.064; −13.38 3.064; −12.88 3.064; −12.38 3.064; −11.88 3.064; −11.38 3.065; −10.88 3.065; −10.38 3.065; −9.88 3.064; −9.38 3.060; −8.88 3.041; −8.38 2.949; −7.88 2.446; −7.38 −0.532; −6.88 −5.041; −6.38 −8.850; −5.88 −5.555; −5.38 −5.786; −4.88 −7.110; −4.38 −6.533; −3.88 −5.708; −3.38 −4.044; −2.88 −4.885; −2.38 −9.711; −1.88 −7.518; −1.38 −5.263; −0.88 −2.330; −0.38 −5.825; 0.12 −7.521; 0.62 −3.667; 1.12 −4.114; 1.62 −1.609; 2.12 −4.493; 2.62 −5.254; 3.12 −5.753; 3.62 −4.499; 4.12 −3.116; 4.62 −8.198; 5.12 −3.802; 5.62 −0.508; 6.12 −1.349; 6.62 0.460; 7.12 0.006; 7.62 4.925; 8.12 6.811; 8.62 7.072; 9.12 7.113; 9.62 7.121; 10.12 7.124; 10.62 7.125; 11.12 7.126; 11.62 7.127; 12.12 7.127; 12.62 7.128; 13.12 7.128; 13.62 7.128; 14.12 7.128
```

The vacuum level, read 1.5 Å from the cell's edge, is 3.064 eV below the slab and 7.128 above it. It changes by 0.001 eV over the next 0.7 Å inward.

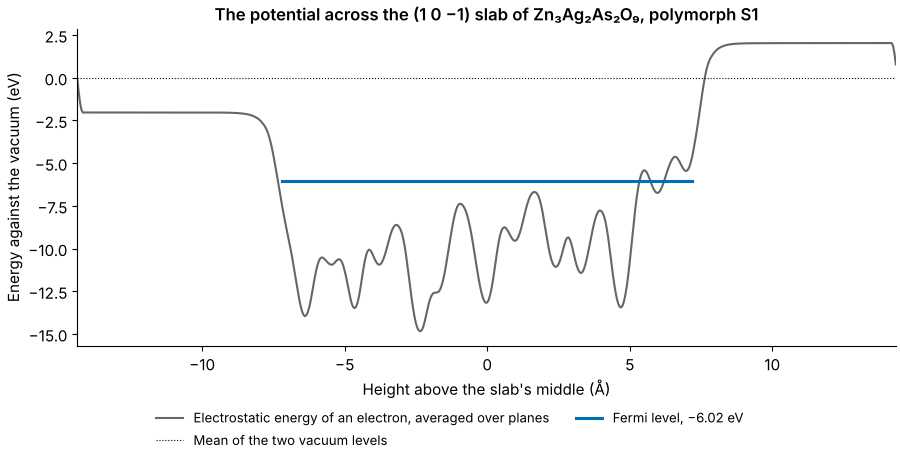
The potential across the (1 0 −1) slab in r²SCAN+rVV10, with its Fermi level. The step at the cell's edge is the dipole correction.

At each point of the relaxation the driver returned the mean vacuum level and the held cores' mean potential, in eV.

| Point | Vacuum | Cores | Difference |
| --- | --- | --- | --- |
| 1 | 5.105 | −106.211 | 111.316 |
| 2 | 5.096 | −106.209 | 111.305 |

```
 E-fermi :  -0.9277     XC(G=0):  -6.2295     alpha+bet : -4.8427
```

The slab's Fermi level is −0.928 eV, so its work function is 3.99 and 8.06 eV below and above. The crystal has a gap and this slab has none, so the face's own states hold the Fermi level, and it gives no band edges.

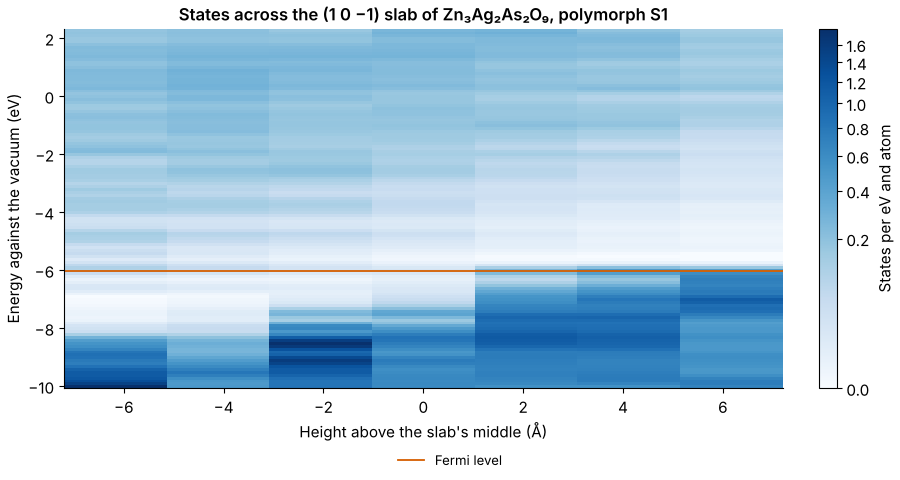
The density of states in slices across the (1 0 −1) slab in r²SCAN+rVV10, counting only what lies within the atoms' spheres, with each atom shared between its two nearest slices. It comes from a 4×3×1 mesh with each level broadened by a Gaussian of 0.1 eV, so edges are blurred and a wide band can show false dips. The colour scale is stretched at its low end, so that faint states show.

## Limits

The faces are clean and in vacuum. Water, adsorbates or another termination add dipoles, which would move these levels. Spin–orbit coupling is left out, and would move an edge that lies on a heavy element. (1 −1 0) gives no band edges, since its two sides differ, and its middle holds a field of about 0.2 V/Å, in a slab 16 Å thick. (011) gives no band edges, since its two sides differ, and its middle holds a field of about 0.2 V/Å, in a slab 14 Å thick. (1 0 −1) gives no band edges, since its slab has no gap, so the face's own states set the potential inside it.
